# Inelastic neutron scattering: K2Na5Li19Cu4Ag2Cl32, polymorph F2

The nominal charges in K2Na5Li19Cu4Ag2Cl32 are K +1, Na +1, Li +1, Cu +1, Ag +1 and Cl -1.

The phonons here are calculated in the learned interatomic potential that was used for the structure search.

A neutron that creates a phonon loses that phonon's energy, so the scattering at each momentum transfer Q maps the spectrum. For one mode of angular frequency ω and eigenvector e, the strength is |Σ b·exp(−Q·U·Q/2)·(Q·e)/√m|²·(n + 1)·ħ/(2ω). Σ runs over the primitive cell's N atoms, b is the natural element's coherent scattering length in pymatgen's table, U the atom's mean square displacement, m its mass and n the mode's occupation. The dynamical matrix is taken at Q with the atoms' positions in its phases, so e already holds the phase factor through which the atoms interfere. S(Q, E) is the sum of the strengths in an energy bin, averaged over the directions of Q, and divided by N and by the bin's width. Modes under 0.1 THz are left out.

Polymorph F2 is an ensemble of orderings. This covers ordering F2-210 (P1, 64 atoms), ordering F2-1 (P1, 64 atoms) and ordering C (P1, 64 atoms), which stand for 75%, 25% and 0% of its weight at 300 K, each for itself and for any uncalculated orderings that are assigned to it.

## Ordering F2-210

The phonons are the learned potential's, from a supercell of 2240 atoms. In each of 40 shells of Q, 0.25 1/Å thick, 100 vectors were drawn at random. The table gives S(Q, E) in thousandths of fm² per meV and atom, averaged over ranges of Q in 1/Å. Empty rows are skipped. Below the optical modes the scattering comes from few of the vectors, and is the least sure. Warming fills the low modes, but its thermal factor also weakens every one-phonon line, so the warm spectrum can lie under the cold one at high energies.

| Energy (meV) | 20 K, Q 0 to 2 | 20 K, Q 2 to 4 | 20 K, Q 4 to 6 | 20 K, Q 6 to 8 | 20 K, Q 8 to 10 | 300 K, Q 2 to 10 |
| --- | --- | --- | --- | --- | --- | --- |
| 0.0 to 1.3 | 0.1 | 3.0 | 0.9 | 46.5 | 65.4 | 109.4 |
| 1.3 to 2.6 | 0.5 | 22.1 | 58.3 | 98.7 | 95.5 | 292.4 |
| 2.6 to 3.9 | 2.2 | 41.5 | 101.0 | 154.2 | 244.9 | 360.7 |
| 3.9 to 5.2 | 9.5 | 107.1 | 256.8 | 414.2 | 584.5 | 604.0 |
| 5.2 to 6.5 | 8.1 | 102.4 | 240.5 | 374.4 | 558.4 | 535.0 |
| 6.5 to 7.8 | 7.4 | 103.6 | 230.4 | 399.0 | 593.4 | 508.7 |
| 7.8 to 9.0 | 7.8 | 98.7 | 234.6 | 376.3 | 556.9 | 455.7 |
| 9.0 to 10.3 | 9.7 | 100.3 | 250.4 | 397.4 | 609.1 | 459.4 |
| 10.3 to 11.6 | 11.3 | 96.0 | 252.8 | 433.0 | 635.8 | 448.7 |
| 11.6 to 12.9 | 12.8 | 96.6 | 252.2 | 431.5 | 645.0 | 420.5 |
| 12.9 to 14.2 | 13.0 | 98.4 | 244.8 | 437.3 | 642.4 | 397.9 |
| 14.2 to 15.5 | 12.8 | 95.2 | 243.8 | 424.7 | 611.1 | 366.6 |
| 15.5 to 16.8 | 11.9 | 74.5 | 193.3 | 343.8 | 495.0 | 276.8 |
| 16.8 to 18.1 | 13.2 | 78.9 | 204.7 | 356.6 | 510.1 | 271.0 |
| 18.1 to 19.4 | 11.3 | 70.0 | 174.7 | 314.0 | 440.8 | 222.9 |
| 19.4 to 20.7 | 10.5 | 62.5 | 160.1 | 290.3 | 392.0 | 192.8 |
| 20.7 to 22.0 | 9.9 | 59.1 | 150.0 | 263.8 | 360.0 | 171.4 |
| 22.0 to 23.3 | 9.0 | 51.6 | 133.2 | 237.9 | 328.6 | 149.1 |
| 23.3 to 24.6 | 7.7 | 42.7 | 110.0 | 196.9 | 277.2 | 120.2 |
| 24.6 to 25.9 | 6.1 | 35.8 | 90.5 | 160.9 | 223.0 | 94.1 |
| 25.9 to 27.1 | 5.0 | 28.3 | 67.9 | 123.5 | 177.4 | 71.5 |
| 27.1 to 28.4 | 4.5 | 26.3 | 64.6 | 115.4 | 159.0 | 63.5 |
| 28.4 to 29.7 | 3.2 | 18.3 | 47.4 | 80.4 | 114.4 | 43.8 |
| 29.7 to 31.0 | 2.6 | 13.9 | 36.8 | 64.4 | 86.4 | 32.6 |
| 31.0 to 32.3 | 2.0 | 10.6 | 27.5 | 48.7 | 62.5 | 23.1 |
| 32.3 to 33.6 | 2.0 | 9.3 | 23.1 | 41.6 | 57.1 | 20.4 |
| 33.6 to 34.9 | 1.0 | 5.4 | 12.3 | 22.5 | 32.2 | 11.0 |
| 34.9 to 36.2 | 1.3 | 6.4 | 17.8 | 29.7 | 39.9 | 14.0 |
| 36.2 to 37.5 | 0.6 | 3.4 | 8.7 | 14.1 | 18.7 | 6.4 |
| 37.5 to 38.8 | 0.4 | 2.1 | 4.9 | 8.1 | 10.4 | 3.6 |
| 38.8 to 40.1 | 0.5 | 2.7 | 6.5 | 10.9 | 14.3 | 4.7 |
| 40.1 to 41.4 | 0.4 | 1.8 | 4.6 | 6.9 | 8.8 | 3.1 |
| 41.4 to 42.7 | 0.5 | 2.3 | 4.8 | 8.1 | 11.1 | 3.5 |
| 42.7 to 44.0 | 0.5 | 2.6 | 6.0 | 9.3 | 12.4 | 4.0 |
| 44.0 to 45.2 | 0.2 | 1.3 | 2.6 | 4.5 | 5.5 | 1.8 |
| 45.2 to 46.5 | 0.4 | 2.0 | 4.3 | 7.2 | 9.7 | 3.0 |
| 46.5 to 47.8 | 0.2 | 1.7 | 3.4 | 5.2 | 7.7 | 2.4 |
| 47.8 to 49.1 | 0.2 | 0.8 | 1.8 | 3.4 | 4.1 | 1.3 |
| 49.1 to 50.4 | 0.0 | 0.1 | 0.1 | 0.1 | 0.5 | 0.1 |

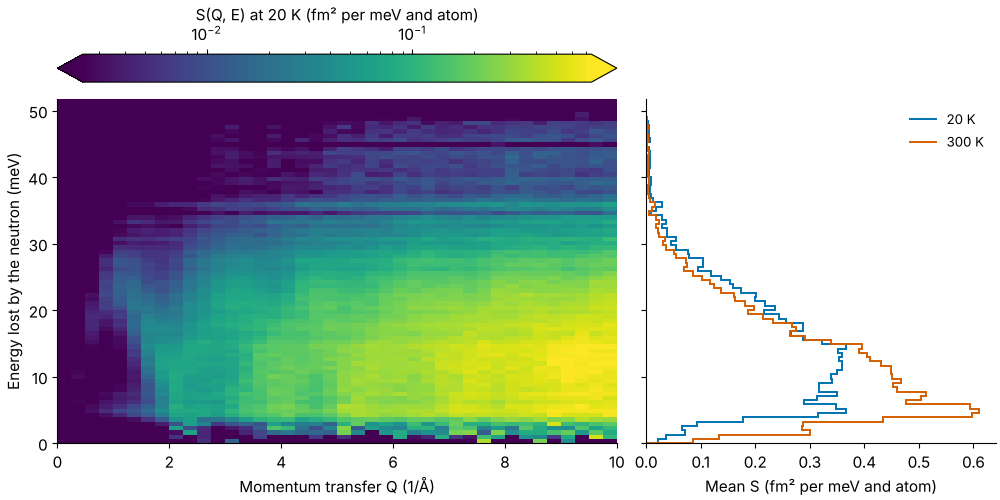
The coherent one-phonon scattering by a powder of ordering F2-210 at 20 K (left, on a logarithmic scale), and its mean over Q from 2 to 10 1/Å at two temperatures (right). The speckle comes from sampling 100 vectors in each shell of Q.

These are the peaks of the mean spectrum at 20 K. A peak is a bin, 0.65 meV wide, that stands over three combined standard errors above the dip between it and any higher one. The search starts after the first bin that lies wholly above 0.1 THz, and at most the ten highest are listed.

| Energy (meV) | THz | S (fm² per meV and atom) | Standard error of S over ten batches of directions |
| --- | --- | --- | --- |
| 4.8 | 1.17 | 0.3670 | ±0.0065 |
| 7.4 | 1.80 | 0.3497 | ±0.0067 |
| 14.5 | 3.52 | 0.3655 | ±0.0053 |
| 17.8 | 4.30 | 0.2881 | ±0.0024 |
| 20.4 | 4.92 | 0.2356 | ±0.0024 |
| 26.8 | 6.49 | 0.1040 | ±0.0014 |
| 30.7 | 7.42 | 0.0548 | ±0.0010 |
| 33.3 | 8.05 | 0.0371 | ±0.0008 |
| 35.9 | 8.67 | 0.0286 | ±0.0007 |
| 39.8 | 9.61 | 0.0088 | ±0.0002 |

## Ordering F2-1

The phonons are the learned potential's, from a supercell of 2240 atoms. In each of 40 shells of Q, 0.25 1/Å thick, 100 vectors were drawn at random. The table gives S(Q, E) in thousandths of fm² per meV and atom, averaged over ranges of Q in 1/Å. Empty rows are skipped. Below the optical modes the scattering comes from few of the vectors, and is the least sure. Warming fills the low modes, but its thermal factor also weakens every one-phonon line, so the warm spectrum can lie under the cold one at high energies.

| Energy (meV) | 20 K, Q 0 to 2 | 20 K, Q 2 to 4 | 20 K, Q 4 to 6 | 20 K, Q 6 to 8 | 20 K, Q 8 to 10 | 300 K, Q 2 to 10 |
| --- | --- | --- | --- | --- | --- | --- |
| 0.0 to 1.3 | 0.1 | 1.5 | 11.0 | 25.0 | 50.1 | 77.6 |
| 1.3 to 2.6 | 2.3 | 43.2 | 97.7 | 175.6 | 204.6 | 427.4 |
| 2.6 to 3.9 | 7.8 | 77.2 | 185.6 | 281.1 | 399.2 | 461.1 |
| 3.9 to 5.3 | 5.1 | 69.1 | 154.0 | 255.3 | 352.7 | 404.9 |
| 5.3 to 6.6 | 7.4 | 102.5 | 245.1 | 402.7 | 573.9 | 551.0 |
| 6.6 to 7.9 | 7.0 | 92.2 | 217.0 | 354.7 | 537.4 | 441.9 |
| 7.9 to 9.2 | 7.0 | 85.6 | 198.4 | 328.7 | 505.0 | 396.3 |
| 9.2 to 10.5 | 7.9 | 84.1 | 205.5 | 335.4 | 519.6 | 383.0 |
| 10.5 to 11.8 | 11.1 | 96.8 | 249.8 | 429.5 | 606.3 | 440.5 |
| 11.8 to 13.1 | 12.2 | 94.0 | 240.9 | 410.6 | 622.5 | 405.4 |
| 13.1 to 14.4 | 13.0 | 95.5 | 247.5 | 423.5 | 644.2 | 395.2 |
| 14.4 to 15.8 | 14.2 | 95.7 | 254.1 | 434.7 | 634.4 | 376.0 |
| 15.8 to 17.1 | 13.2 | 84.0 | 212.7 | 382.7 | 555.3 | 308.2 |
| 17.1 to 18.4 | 13.2 | 80.5 | 201.0 | 356.4 | 506.4 | 270.9 |
| 18.4 to 19.7 | 11.4 | 69.5 | 174.1 | 317.5 | 442.7 | 224.2 |
| 19.7 to 21.0 | 10.0 | 61.4 | 156.7 | 277.4 | 377.4 | 186.5 |
| 21.0 to 22.3 | 10.5 | 59.3 | 152.1 | 280.6 | 382.9 | 180.5 |
| 22.3 to 23.6 | 9.9 | 57.5 | 146.1 | 262.1 | 369.5 | 167.0 |
| 23.6 to 24.9 | 6.8 | 37.8 | 97.8 | 171.1 | 244.0 | 104.1 |
| 24.9 to 26.3 | 4.7 | 29.3 | 72.5 | 129.2 | 175.1 | 74.0 |
| 26.3 to 27.6 | 4.4 | 28.2 | 70.6 | 123.2 | 167.1 | 69.4 |
| 27.6 to 28.9 | 3.7 | 24.3 | 59.8 | 102.8 | 143.7 | 57.1 |
| 28.9 to 30.2 | 2.6 | 16.7 | 41.6 | 71.8 | 105.8 | 38.9 |
| 30.2 to 31.5 | 2.4 | 14.2 | 35.3 | 61.6 | 84.1 | 31.8 |
| 31.5 to 32.8 | 1.5 | 7.8 | 20.0 | 35.3 | 47.2 | 16.9 |
| 32.8 to 34.1 | 1.9 | 8.3 | 23.4 | 42.6 | 54.2 | 18.6 |
| 34.1 to 35.5 | 1.2 | 6.5 | 17.0 | 29.3 | 37.5 | 13.1 |
| 35.5 to 36.8 | 1.4 | 6.4 | 18.7 | 31.2 | 40.8 | 14.0 |
| 36.8 to 38.1 | 0.8 | 3.8 | 9.1 | 15.8 | 20.4 | 7.2 |
| 38.1 to 39.4 | 0.5 | 2.5 | 6.2 | 10.8 | 14.1 | 4.7 |
| 39.4 to 40.7 | 0.5 | 2.0 | 5.0 | 8.1 | 10.5 | 3.6 |
| 40.7 to 42.0 | 0.4 | 1.7 | 4.1 | 6.4 | 7.9 | 2.8 |
| 42.0 to 43.3 | 0.4 | 1.6 | 4.3 | 6.8 | 9.4 | 2.9 |
| 43.3 to 44.6 | 0.5 | 2.2 | 4.4 | 6.9 | 10.9 | 3.2 |
| 44.6 to 46.0 | 0.5 | 2.4 | 4.8 | 8.2 | 9.7 | 3.4 |
| 46.0 to 47.3 | 0.3 | 1.5 | 3.0 | 4.9 | 7.7 | 2.2 |
| 47.3 to 48.6 | 0.2 | 1.0 | 2.1 | 3.6 | 4.8 | 1.5 |
| 48.6 to 49.9 | 0.0 | 0.1 | 0.2 | 0.4 | 0.6 | 0.2 |
| 49.9 to 51.2 | 0.0 | 0.0 | 0.1 | 0.0 | 0.1 | 0.0 |

These are the peaks of the mean spectrum at 20 K. A peak is a bin, 0.66 meV wide, that stands over three combined standard errors above the dip between it and any higher one. The search starts after the first bin that lies wholly above 0.1 THz, and at most the ten highest are listed.

| Energy (meV) | THz | S (fm² per meV and atom) | Standard error of S over ten batches of directions |
| --- | --- | --- | --- |
| 3.0 | 0.71 | 0.2442 | ±0.0067 |
| 6.2 | 1.51 | 0.3511 | ±0.0028 |
| 10.8 | 2.62 | 0.3579 | ±0.0052 |
| 12.1 | 2.94 | 0.3553 | ±0.0033 |
| 14.8 | 3.57 | 0.3764 | ±0.0045 |
| 30.5 | 7.38 | 0.0574 | ±0.0009 |
| 33.8 | 8.18 | 0.0406 | ±0.0008 |
| 35.8 | 8.65 | 0.0326 | ±0.0007 |
| 40.4 | 9.76 | 0.0071 | ±0.0002 |
| 45.6 | 11.03 | 0.0070 | ±0.0004 |

## Ordering C

The phonons are the learned potential's, from a supercell of 2240 atoms. In each of 40 shells of Q, 0.25 1/Å thick, 100 vectors were drawn at random. The table gives S(Q, E) in thousandths of fm² per meV and atom, averaged over ranges of Q in 1/Å. Empty rows are skipped. Below the optical modes the scattering comes from few of the vectors, and is the least sure. Warming fills the low modes, but its thermal factor also weakens every one-phonon line, so the warm spectrum can lie under the cold one at high energies.

| Energy (meV) | 20 K, Q 0 to 2 | 20 K, Q 2 to 4 | 20 K, Q 4 to 6 | 20 K, Q 6 to 8 | 20 K, Q 8 to 10 | 300 K, Q 2 to 10 |
| --- | --- | --- | --- | --- | --- | --- |
| 0.0 to 1.3 | 0.1 | 1.1 | 2.1 | 13.8 | 48.6 | 70.1 |
| 1.3 to 2.6 | 0.6 | 19.9 | 36.6 | 79.6 | 76.7 | 228.2 |
| 2.6 to 3.9 | 6.2 | 65.4 | 158.4 | 230.1 | 342.3 | 421.4 |
| 3.9 to 5.2 | 2.5 | 46.9 | 111.7 | 184.1 | 275.6 | 361.6 |
| 5.2 to 6.4 | 7.3 | 102.4 | 242.2 | 401.8 | 559.7 | 588.4 |
| 6.4 to 7.7 | 7.8 | 108.0 | 241.2 | 412.0 | 591.8 | 525.7 |
| 7.7 to 9.0 | 7.8 | 88.1 | 216.4 | 356.9 | 548.4 | 447.1 |
| 9.0 to 10.3 | 8.9 | 96.7 | 233.9 | 404.9 | 592.0 | 458.3 |
| 10.3 to 11.6 | 11.7 | 103.4 | 264.1 | 435.2 | 647.2 | 474.5 |
| 11.6 to 12.9 | 12.0 | 98.6 | 247.1 | 431.0 | 639.2 | 434.7 |
| 12.9 to 14.2 | 13.9 | 100.0 | 261.4 | 457.7 | 669.5 | 430.1 |
| 14.2 to 15.5 | 13.8 | 96.2 | 256.5 | 438.6 | 642.5 | 392.2 |
| 15.5 to 16.8 | 13.4 | 87.3 | 215.4 | 385.8 | 564.4 | 323.4 |
| 16.8 to 18.0 | 12.8 | 79.4 | 200.3 | 364.0 | 502.6 | 280.2 |
| 18.0 to 19.3 | 11.1 | 69.7 | 177.6 | 313.9 | 455.2 | 233.9 |
| 19.3 to 20.6 | 10.3 | 61.7 | 162.6 | 282.0 | 385.7 | 197.0 |
| 20.6 to 21.9 | 11.0 | 63.1 | 160.4 | 289.7 | 397.5 | 193.8 |
| 21.9 to 23.2 | 9.9 | 56.1 | 141.9 | 257.2 | 366.7 | 168.9 |
| 23.2 to 24.5 | 7.8 | 44.3 | 111.3 | 198.5 | 277.8 | 125.4 |
| 24.5 to 25.8 | 6.0 | 33.0 | 86.8 | 151.6 | 208.3 | 91.8 |
| 25.8 to 27.1 | 4.5 | 26.3 | 66.0 | 116.8 | 165.3 | 69.5 |
| 27.1 to 28.4 | 3.9 | 24.3 | 59.9 | 107.3 | 147.8 | 61.9 |
| 28.4 to 29.7 | 2.4 | 15.5 | 37.6 | 65.3 | 90.9 | 36.8 |
| 29.7 to 30.9 | 2.5 | 16.1 | 40.2 | 67.7 | 95.8 | 37.3 |
| 30.9 to 32.2 | 2.1 | 12.1 | 30.1 | 51.3 | 72.8 | 27.6 |
| 32.2 to 33.5 | 1.7 | 8.5 | 22.9 | 38.8 | 53.0 | 19.0 |
| 33.5 to 34.8 | 1.5 | 7.2 | 19.0 | 32.4 | 45.3 | 15.7 |
| 34.8 to 36.1 | 1.0 | 4.3 | 10.8 | 18.7 | 24.4 | 9.1 |
| 36.1 to 37.4 | 0.7 | 3.7 | 9.8 | 15.9 | 21.6 | 7.4 |
| 37.4 to 38.7 | 1.0 | 4.1 | 12.3 | 20.3 | 26.7 | 8.7 |
| 38.7 to 40.0 | 0.5 | 2.4 | 5.5 | 9.5 | 13.1 | 4.2 |
| 40.0 to 41.3 | 0.4 | 2.1 | 5.2 | 7.8 | 10.2 | 3.6 |
| 41.3 to 42.5 | 0.5 | 2.2 | 5.2 | 8.5 | 10.5 | 3.6 |
| 42.5 to 43.8 | 0.4 | 2.2 | 5.1 | 7.2 | 10.7 | 3.4 |
| 43.8 to 45.1 | 0.5 | 2.4 | 5.1 | 8.7 | 11.5 | 3.7 |
| 45.1 to 46.4 | 0.4 | 2.0 | 3.6 | 6.4 | 8.5 | 2.7 |
| 46.4 to 47.7 | 0.2 | 1.0 | 2.1 | 3.8 | 5.7 | 1.6 |
| 47.7 to 49.0 | 0.1 | 0.3 | 0.9 | 1.6 | 2.3 | 0.6 |
| 49.0 to 50.3 | 0.0 | 0.1 | 0.2 | 0.1 | 0.2 | 0.1 |

These are the peaks of the mean spectrum at 20 K. A peak is a bin, 0.64 meV wide, that stands over three combined standard errors above the dip between it and any higher one. The search starts after the first bin that lies wholly above 0.1 THz, and at most the ten highest are listed.

| Energy (meV) | THz | S (fm² per meV and atom) | Standard error of S over ten batches of directions |
| --- | --- | --- | --- |
| 2.9 | 0.70 | 0.2129 | ±0.0117 |
| 6.8 | 1.64 | 0.3523 | ±0.0049 |
| 11.3 | 2.73 | 0.3916 | ±0.0054 |
| 13.2 | 3.20 | 0.3895 | ±0.0062 |
| 14.5 | 3.51 | 0.3710 | ±0.0034 |
| 26.8 | 6.47 | 0.1067 | ±0.0010 |
| 30.6 | 7.40 | 0.0663 | ±0.0011 |
| 33.8 | 8.18 | 0.0364 | ±0.0011 |
| 37.7 | 9.12 | 0.0232 | ±0.0008 |
| 44.8 | 10.83 | 0.0070 | ±0.0003 |

## Limits

As a test, six supercells were drawn from the harmonic phonons' own distribution of displacements, with zero-point motion. This is the rms force that the harmonic constants miss in them, as a share of the whole, at the first of 100, 300 and 600 K where it passes 40%. The test's supercell is smaller than the phonons', and has harmonic constants of its own. A large share need not shift an element's mean frequency much.

| T (K) | All atoms of ordering F2-210 | Na | Cu | Li | Ag | K | Cl |
| --- | --- | --- | --- | --- | --- | --- | --- |
| 100 | 39% | 27% | 44% | 44% | 36% | 19% | 38% |
| 300 | 56% | 43% | 69% | 62% | 51% | 31% | 54% |

| T (K) | All atoms of ordering F2-1 | Li | Na | Cl | K | Cu | Ag |
| --- | --- | --- | --- | --- | --- | --- | --- |
| 100 | 37% | 42% | 26% | 37% | 26% | 35% | 33% |
| 300 | 57% | 58% | 38% | 56% | 34% | 78% | 47% |

| T (K) | All atoms of ordering C | Li | Na | Cl | K | Cu | Ag |
| --- | --- | --- | --- | --- | --- | --- | --- |
| 300 | 58% | 57% | 39% | 56% | 29% | 82% | 53% |

The bars cover the sampling alone. Incoherent scattering, absorption, scattering by several phonons and the modes' widths are left out, as is which Q and E an instrument can reach. In ordering F2-210 56% of the rms force at 300 K isn't harmonic, so its values at that temperature and above are rough. For Cu in ordering F2-210 44% of the rms force isn't harmonic at 100 K, so that element's motion is rough from there. In ordering F2-1 57% of the rms force at 300 K isn't harmonic, so its values at that temperature and above are rough. For Li in ordering F2-1 42% of the rms force isn't harmonic at 100 K, so that element's motion is rough from there. In ordering C 58% of the rms force at 300 K isn't harmonic, so its values at that temperature and above are rough. No separate long-range electric term is added to the phonons, so the splitting of longitudinal from transverse optical modes is missing at Γ and rough near it.
